# The melt: density, structure, diffusion and viscosity: EuAs3W3O18, polymorph S1

The nominal charges in EuAs3W3O18 are Eu +3, As +5, W +6 and O -2.

Classical molecular dynamics of the melt in a learned interatomic potential, with diffusion from mean squared displacements and viscosity from the Green–Kubo relation. A melt has no memory of a polymorph, so this holds for the composition. The box holds 300 atoms for 82 ps, so the melt cannot part into two liquids or lose a gas as a real one might, and diffusion in so small a box is somewhat too slow. The nuclei are classical, and the potential has no explicit electrons.

A box of 300 atoms was melted at 2800 K and drawn out into a cube. Copies were run at 1.05, 1.2 and 1.35 times 1900 K, from which a slab of polymorph S1 showed signs of melting beside its melt in the runs on the crystal. The melting point may lie well below that. Each settled for 12 ps and was measured for 20 ps at zero pressure, and then ran for 50 ps at its mean volume with a weak thermostat. The time step was 2 fs.

A run is left out if it swelled to over 2.5 times the volume of the crystal at rest, as when something boils off, or if its volume drifted steadily by over 6% from the first three tenths of the measured stretch to the last three. So is any run hotter than one that swelled.

| T (K) | Volume over the crystal's | Drift (%) | Kept |
| --- | --- | --- | --- |
| 2000 | 1.53 ± 0.04 | 2.3 | yes |
| 2280 | 1.79 ± 0.03 | 1.4 | yes |
| 2560 | 2.01 ± 0.06 | -2.1 | yes |

## Density and heat capacity

The enthalpy is measured from the crystal at rest, whose volume is 13.14 Å³ per atom. Errors are from five blocks, and are doubled, since a melt's blocks are correlated. The density is 1.66054 × 48.649/V, where 48.649 is the mean atomic mass.

| T set (K) | T found (K) | Enthalpy (meV/atom) | V (Å³/atom) | Density (g/cm³) |
| --- | --- | --- | --- | --- |
| 2000 | 2007 | 741.8 ± 17.4 | 20.17 ± 0.48 | 4.004 ± 0.094 |
| 2280 | 2275 | 864.0 ± 16.3 | 23.53 ± 0.40 | 3.433 ± 0.058 |
| 2560 | 2603 | 990.6 ± 12.6 | 26.44 ± 0.85 | 3.055 ± 0.098 |

A melt that is still settling, or boiling, shows a drift. These are successive tenths of each measured stretch, as the enthalpy and V.

| Tenth | 2000 K | 2280 K | 2560 K |
| --- | --- | --- | --- |
| 1 | 702.1, 20.07 | 830.1, 22.53 | 975.8, 25.56 |
| 2 | 732.5, 20.55 | 839.7, 23.78 | 985.0, 25.56 |
| 3 | 741.4, 19.54 | 871.5, 23.54 | 1016.9, 28.12 |
| 4 | 736.7, 19.10 | 879.2, 23.23 | 992.8, 26.91 |
| 5 | 772.1, 20.49 | 864.4, 23.28 | 990.3, 27.39 |
| 6 | 770.3, 20.62 | 874.4, 23.91 | 959.8, 27.19 |
| 7 | 746.3, 19.83 | 880.9, 24.18 | 994.0, 26.17 |
| 8 | 744.3, 20.25 | 881.6, 24.34 | 1017.8, 26.60 |
| 9 | 749.6, 21.05 | 865.9, 23.34 | 987.4, 26.19 |
| 10 | 723.1, 20.23 | 852.1, 23.15 | 986.1, 24.76 |

A straight line's slope is Σ (T − T̄) y / Σ (T − T̄)², with the temperatures found, and its error is from the points' errors or their scatter, whichever is larger. With y = ln V the expansion is 80.30/178208 = 451 ± 67 × 10⁻⁶/K, and with y the enthalpy the heat capacity is 74174/178208 = 0.4162 meV/K per atom, or 4.83 ± 0.41 k.

## Structure

g(r) is the density of one element's atoms at a distance r from another's, over their mean density. It was gathered in steps of 0.05 Å, and is printed in steps of 0.1 Å from the first that isn't empty.

At 2000 K:

| r (Å) | O–O | O–As | O–Eu | O–W | As–As | As–Eu | As–W | Eu–Eu | Eu–W | W–W |
| --- | --- | --- | --- | --- | --- | --- | --- | --- | --- | --- |
| 1.15 | 0.29 | 0 | 0 | 0 | 0 | 0 | 0 | 0 | 0 | 0 |
| 1.25 | 0.33 | 0 | 0 | 0 | 0 | 0 | 0 | 0 | 0 | 0 |
| 1.35 | 0.07 | 0 | 0 | 0 | 0 | 0 | 0 | 0 | 0 | 0 |
| 1.45 | 0 | 0.06 | 0 | 0 | 0 | 0 | 0 | 0 | 0 | 0 |
| 1.55 | 0 | 2.79 | 0 | 0.21 | 0 | 0 | 0 | 0 | 0 | 0 |
| 1.65 | 0 | 9.78 | 0 | 4.41 | 0 | 0 | 0 | 0 | 0 | 0 |
| 1.75 | 0 | 8.34 | 0 | 9.18 | 0 | 0 | 0 | 0 | 0 | 0 |
| 1.85 | 0 | 3.75 | 0.02 | 6.63 | 0 | 0 | 0 | 0 | 0 | 0 |
| 1.95 | 0 | 1.42 | 0.34 | 4.29 | 0 | 0 | 0 | 0 | 0 | 0 |
| 2.05 | 0.01 | 0.54 | 1.46 | 2.45 | 0 | 0 | 0 | 0 | 0 | 0 |
| 2.15 | 0.04 | 0.24 | 3.55 | 1.32 | 0 | 0 | 0 | 0 | 0 | 0 |
| 2.25 | 0.19 | 0.14 | 4.65 | 0.69 | 0 | 0 | 0 | 0 | 0 | 0 |
| 2.35 | 0.50 | 0.12 | 4.13 | 0.40 | 0 | 0 | 0 | 0 | 0 | 0 |
| 2.45 | 0.97 | 0.12 | 3.04 | 0.25 | 0.04 | 0 | 0 | 0 | 0 | 0 |
| 2.55 | 1.63 | 0.15 | 2.02 | 0.18 | 0.04 | 0 | 0.01 | 0 | 0 | 0 |
| 2.65 | 2.23 | 0.18 | 1.38 | 0.15 | 0.24 | 0.01 | 0.06 | 0 | 0 | 0 |
| 2.75 | 2.55 | 0.20 | 0.98 | 0.15 | 0.30 | 0.08 | 0.19 | 0 | 0 | 0.01 |
| 2.85 | 2.49 | 0.26 | 0.70 | 0.16 | 0.85 | 0.10 | 0.31 | 0 | 0.03 | 0.05 |
| 2.95 | 2.04 | 0.37 | 0.55 | 0.19 | 1.43 | 0.47 | 0.53 | 0 | 0.07 | 0.18 |
| 3.05 | 1.59 | 0.44 | 0.44 | 0.24 | 2.56 | 0.75 | 0.79 | 0 | 0.16 | 0.34 |
| 3.15 | 1.26 | 0.59 | 0.41 | 0.31 | 2.93 | 0.97 | 1.09 | 0 | 0.38 | 0.56 |
| 3.25 | 1.03 | 0.65 | 0.38 | 0.39 | 2.80 | 1.29 | 1.73 | 0 | 0.64 | 0.74 |
| 3.35 | 0.87 | 0.78 | 0.39 | 0.49 | 2.18 | 1.77 | 2.17 | 0 | 0.78 | 1.15 |
| 3.45 | 0.78 | 0.90 | 0.47 | 0.59 | 1.59 | 2.60 | 2.56 | 0.09 | 1.16 | 1.70 |
| 3.55 | 0.78 | 0.98 | 0.48 | 0.72 | 0.93 | 3.77 | 2.15 | 0.17 | 1.61 | 2.09 |
| 3.65 | 0.75 | 1.03 | 0.56 | 0.80 | 0.57 | 4.32 | 1.54 | 0.04 | 1.92 | 2.49 |
| 3.75 | 0.75 | 1.08 | 0.64 | 0.93 | 0.44 | 4.72 | 0.99 | 0.27 | 2.97 | 2.36 |
| 3.85 | 0.77 | 1.18 | 0.74 | 1.08 | 0.50 | 3.57 | 0.66 | 0.11 | 3.11 | 1.57 |
| 3.95 | 0.75 | 1.25 | 0.91 | 1.14 | 0.58 | 2.46 | 0.58 | 0.62 | 3.14 | 1.04 |
| 4.05 | 0.75 | 1.36 | 0.93 | 1.25 | 0.54 | 1.74 | 0.56 | 0.49 | 2.82 | 0.72 |
| 4.15 | 0.75 | 1.37 | 1.04 | 1.30 | 0.62 | 1.17 | 0.61 | 0.47 | 2.10 | 0.61 |
| 4.25 | 0.79 | 1.40 | 1.20 | 1.35 | 0.80 | 0.78 | 0.69 | 0.56 | 1.36 | 0.58 |
| 4.35 | 0.81 | 1.34 | 1.27 | 1.41 | 0.88 | 0.71 | 0.66 | 0.68 | 1.11 | 0.68 |
| 4.45 | 0.85 | 1.28 | 1.40 | 1.39 | 0.89 | 0.67 | 0.88 | 0.43 | 0.98 | 0.69 |
| 4.55 | 0.90 | 1.18 | 1.48 | 1.31 | 0.93 | 0.57 | 0.86 | 0.59 | 0.72 | 0.74 |
| 4.65 | 0.94 | 1.08 | 1.51 | 1.32 | 1.02 | 0.70 | 0.97 | 0.40 | 0.70 | 0.88 |
| 4.75 | 1.00 | 0.98 | 1.53 | 1.20 | 0.94 | 0.63 | 0.97 | 0.43 | 0.66 | 0.95 |
| 4.85 | 1.06 | 0.93 | 1.63 | 1.06 | 1.04 | 0.63 | 1.00 | 0.77 | 0.59 | 0.87 |
| 4.95 | 1.11 | 0.88 | 1.52 | 0.96 | 0.98 | 0.73 | 1.09 | 0.53 | 0.75 | 0.86 |
| 5.05 | 1.11 | 0.86 | 1.48 | 0.95 | 1.10 | 0.79 | 1.07 | 0.69 | 0.77 | 1.00 |
| 5.15 | 1.14 | 0.87 | 1.30 | 0.88 | 0.96 | 0.74 | 0.97 | 0.91 | 0.88 | 1.03 |
| 5.25 | 1.16 | 0.90 | 1.13 | 0.87 | 1.04 | 0.85 | 1.06 | 0.58 | 0.82 | 1.09 |
| 5.35 | 1.17 | 0.86 | 0.98 | 0.86 | 0.99 | 0.87 | 1.11 | 0.90 | 0.92 | 0.99 |
| 5.45 | 1.15 | 0.89 | 0.93 | 0.87 | 0.97 | 0.91 | 1.09 | 1.06 | 0.92 | 1.02 |
| 5.55 | 1.10 | 0.91 | 0.83 | 0.87 | 0.97 | 0.96 | 1.12 | 1.01 | 1.01 | 1.14 |
| 5.65 | 1.09 | 0.93 | 0.79 | 0.88 | 1.06 | 0.98 | 1.09 | 1.11 | 1.04 | 0.99 |
| 5.75 | 1.04 | 0.94 | 0.79 | 0.89 | 1.00 | 1.06 | 1.05 | 1.29 | 1.08 | 0.91 |
| 5.85 | 1.02 | 0.98 | 0.76 | 0.93 | 0.97 | 0.94 | 1.01 | 1.21 | 1.14 | 1.07 |
| 5.95 | 0.99 | 1.00 | 0.82 | 0.95 | 0.98 | 1.10 | 1.04 | 1.16 | 1.12 | 1.08 |

At 2280 K:

| r (Å) | O–O | O–As | O–Eu | O–W | As–As | As–Eu | As–W | Eu–Eu | Eu–W | W–W |
| --- | --- | --- | --- | --- | --- | --- | --- | --- | --- | --- |
| 1.15 | 0.46 | 0 | 0 | 0 | 0 | 0 | 0 | 0 | 0 | 0 |
| 1.25 | 0.56 | 0 | 0 | 0 | 0 | 0 | 0 | 0 | 0 | 0 |
| 1.35 | 0.11 | 0 | 0 | 0 | 0 | 0 | 0 | 0 | 0 | 0 |
| 1.45 | 0 | 0.16 | 0 | 0 | 0 | 0 | 0 | 0 | 0 | 0 |
| 1.55 | 0 | 3.32 | 0 | 0.29 | 0 | 0 | 0 | 0 | 0 | 0 |
| 1.65 | 0 | 9.50 | 0 | 5.53 | 0 | 0 | 0 | 0 | 0 | 0 |
| 1.75 | 0 | 8.47 | 0 | 10.61 | 0 | 0 | 0 | 0 | 0 | 0 |
| 1.85 | 0 | 4.42 | 0.06 | 7.59 | 0 | 0 | 0 | 0 | 0 | 0 |
| 1.95 | 0 | 1.83 | 0.57 | 4.58 | 0 | 0 | 0 | 0 | 0 | 0 |
| 2.05 | 0.02 | 0.83 | 2.11 | 2.61 | 0 | 0 | 0 | 0 | 0 | 0 |
| 2.15 | 0.08 | 0.41 | 4.05 | 1.28 | 0 | 0 | 0 | 0 | 0 | 0 |
| 2.25 | 0.22 | 0.28 | 4.53 | 0.76 | 0 | 0 | 0 | 0 | 0 | 0 |
| 2.35 | 0.59 | 0.23 | 4.36 | 0.44 | 0.03 | 0 | 0 | 0 | 0 | 0 |
| 2.45 | 1.08 | 0.17 | 3.09 | 0.30 | 0.10 | 0 | 0.01 | 0 | 0 | 0 |
| 2.55 | 1.65 | 0.21 | 2.37 | 0.21 | 0.24 | 0 | 0.02 | 0 | 0 | 0 |
| 2.65 | 2.24 | 0.22 | 1.61 | 0.18 | 0.45 | 0 | 0.08 | 0 | 0 | 0 |
| 2.75 | 2.53 | 0.28 | 1.09 | 0.18 | 0.57 | 0.12 | 0.21 | 0 | 0 | 0.04 |
| 2.85 | 2.52 | 0.34 | 0.90 | 0.19 | 1.01 | 0.29 | 0.54 | 0 | 0.04 | 0.07 |
| 2.95 | 2.19 | 0.41 | 0.78 | 0.26 | 1.68 | 0.81 | 0.84 | 0 | 0.17 | 0.19 |
| 3.05 | 1.77 | 0.51 | 0.60 | 0.29 | 1.98 | 1.22 | 1.08 | 0 | 0.30 | 0.37 |
| 3.15 | 1.40 | 0.60 | 0.51 | 0.38 | 2.24 | 1.67 | 1.34 | 0 | 0.64 | 0.64 |
| 3.25 | 1.13 | 0.69 | 0.56 | 0.47 | 2.42 | 2.10 | 1.91 | 0.12 | 0.71 | 0.95 |
| 3.35 | 0.94 | 0.81 | 0.54 | 0.56 | 1.85 | 2.56 | 2.17 | 0 | 1.17 | 1.33 |
| 3.45 | 0.87 | 0.87 | 0.51 | 0.65 | 1.54 | 3.53 | 2.35 | 0.11 | 1.59 | 1.61 |
| 3.55 | 0.83 | 0.98 | 0.61 | 0.73 | 1.11 | 4.47 | 2.25 | 0.25 | 1.93 | 2.21 |
| 3.65 | 0.80 | 1.07 | 0.69 | 0.85 | 0.73 | 4.06 | 1.79 | 0.47 | 2.54 | 2.56 |
| 3.75 | 0.79 | 1.12 | 0.76 | 1.00 | 0.67 | 4.31 | 1.24 | 0.40 | 2.87 | 2.23 |
| 3.85 | 0.76 | 1.16 | 0.85 | 1.05 | 0.58 | 3.46 | 0.89 | 0.84 | 3.31 | 1.71 |
| 3.95 | 0.79 | 1.30 | 0.91 | 1.14 | 0.54 | 2.73 | 0.78 | 0.68 | 3.36 | 1.09 |
| 4.05 | 0.79 | 1.33 | 1.06 | 1.20 | 0.60 | 1.83 | 0.68 | 0.57 | 2.55 | 0.76 |
| 4.15 | 0.81 | 1.36 | 1.15 | 1.32 | 0.60 | 1.22 | 0.65 | 0.94 | 1.98 | 0.66 |
| 4.25 | 0.80 | 1.40 | 1.29 | 1.34 | 0.72 | 0.94 | 0.89 | 0.62 | 1.44 | 0.68 |
| 4.35 | 0.85 | 1.37 | 1.35 | 1.35 | 0.68 | 0.74 | 0.90 | 0.82 | 1.24 | 0.59 |
| 4.45 | 0.87 | 1.31 | 1.46 | 1.38 | 0.72 | 0.79 | 0.86 | 0.60 | 0.96 | 0.81 |
| 4.55 | 0.92 | 1.23 | 1.50 | 1.37 | 0.94 | 0.64 | 0.93 | 1.03 | 0.76 | 0.76 |
| 4.65 | 0.97 | 1.15 | 1.54 | 1.29 | 0.87 | 0.76 | 1.03 | 1.30 | 0.80 | 0.95 |
| 4.75 | 1.01 | 1.06 | 1.59 | 1.22 | 0.94 | 0.61 | 1.03 | 1.00 | 0.72 | 0.98 |
| 4.85 | 1.07 | 0.97 | 1.62 | 1.15 | 0.85 | 0.68 | 1.08 | 0.80 | 0.70 | 0.94 |
| 4.95 | 1.09 | 0.95 | 1.58 | 1.05 | 0.89 | 0.85 | 1.12 | 0.89 | 0.73 | 0.97 |
| 5.05 | 1.13 | 0.96 | 1.50 | 0.98 | 0.94 | 0.85 | 1.10 | 0.93 | 0.82 | 0.99 |
| 5.15 | 1.15 | 0.93 | 1.26 | 0.96 | 1.09 | 0.84 | 1.12 | 1.01 | 0.86 | 1.03 |
| 5.25 | 1.17 | 0.93 | 1.16 | 0.91 | 1.01 | 0.98 | 1.12 | 1.40 | 0.84 | 1.05 |
| 5.35 | 1.16 | 0.97 | 1.05 | 0.91 | 0.93 | 0.91 | 1.16 | 1.07 | 0.85 | 1.04 |
| 5.45 | 1.15 | 0.92 | 0.97 | 0.92 | 1.02 | 0.91 | 1.09 | 1.20 | 0.89 | 1.08 |
| 5.55 | 1.13 | 0.98 | 0.92 | 0.91 | 1.08 | 0.96 | 1.11 | 1.05 | 0.91 | 1.02 |
| 5.65 | 1.11 | 0.96 | 0.89 | 0.92 | 1.01 | 0.95 | 1.18 | 0.82 | 1.09 | 1.11 |
| 5.75 | 1.08 | 0.99 | 0.83 | 0.96 | 1.11 | 1.06 | 1.08 | 1.38 | 1.08 | 1.04 |
| 5.85 | 1.04 | 0.99 | 0.84 | 0.97 | 1.03 | 1.11 | 1.13 | 1.33 | 1.04 | 1.02 |
| 5.95 | 1.01 | 1.01 | 0.84 | 0.98 | 0.98 | 1.13 | 1.07 | 1.22 | 0.97 | 1.01 |

At 2560 K:

| r (Å) | O–O | O–As | O–Eu | O–W | As–As | As–Eu | As–W | Eu–Eu | Eu–W | W–W |
| --- | --- | --- | --- | --- | --- | --- | --- | --- | --- | --- |
| 1.05 | 0.04 | 0 | 0 | 0 | 0 | 0 | 0 | 0 | 0 | 0 |
| 1.15 | 0.64 | 0 | 0 | 0 | 0 | 0 | 0 | 0 | 0 | 0 |
| 1.25 | 1.03 | 0 | 0 | 0 | 0 | 0 | 0 | 0 | 0 | 0 |
| 1.35 | 0.18 | 0 | 0 | 0 | 0 | 0 | 0 | 0 | 0 | 0 |
| 1.45 | 0.03 | 0.15 | 0 | 0 | 0 | 0 | 0 | 0 | 0 | 0 |
| 1.55 | 0.01 | 3.59 | 0 | 0.38 | 0 | 0 | 0 | 0 | 0 | 0 |
| 1.65 | 0 | 8.74 | 0 | 6.02 | 0 | 0 | 0 | 0 | 0 | 0 |
| 1.75 | 0 | 7.71 | 0.01 | 11.97 | 0 | 0 | 0 | 0 | 0 | 0 |
| 1.85 | 0 | 4.40 | 0.15 | 8.79 | 0 | 0 | 0 | 0 | 0 | 0 |
| 1.95 | 0.01 | 2.04 | 0.80 | 4.99 | 0 | 0 | 0 | 0 | 0 | 0 |
| 2.05 | 0.02 | 1.09 | 2.46 | 2.64 | 0 | 0 | 0 | 0 | 0 | 0 |
| 2.15 | 0.11 | 0.57 | 4.13 | 1.33 | 0 | 0 | 0 | 0 | 0 | 0 |
| 2.25 | 0.29 | 0.39 | 4.62 | 0.76 | 0 | 0 | 0 | 0 | 0 | 0 |
| 2.35 | 0.61 | 0.35 | 4.40 | 0.43 | 0 | 0 | 0 | 0 | 0 | 0 |
| 2.45 | 1.09 | 0.30 | 3.29 | 0.33 | 0.08 | 0 | 0 | 0 | 0 | 0 |
| 2.55 | 1.66 | 0.30 | 2.52 | 0.23 | 0.18 | 0.02 | 0.02 | 0 | 0 | 0 |
| 2.65 | 2.14 | 0.33 | 1.93 | 0.22 | 0.37 | 0.05 | 0.12 | 0 | 0 | 0 |
| 2.75 | 2.42 | 0.41 | 1.40 | 0.20 | 0.60 | 0.15 | 0.24 | 0 | 0 | 0.04 |
| 2.85 | 2.44 | 0.44 | 1.17 | 0.24 | 0.63 | 0.46 | 0.49 | 0 | 0.04 | 0.11 |
| 2.95 | 2.17 | 0.49 | 0.90 | 0.28 | 1.31 | 0.88 | 0.94 | 0 | 0.19 | 0.32 |
| 3.05 | 1.85 | 0.55 | 0.75 | 0.34 | 1.85 | 1.39 | 1.16 | 0 | 0.55 | 0.50 |
| 3.15 | 1.51 | 0.61 | 0.66 | 0.40 | 2.04 | 1.82 | 1.53 | 0 | 1.04 | 0.77 |
| 3.25 | 1.21 | 0.75 | 0.62 | 0.47 | 2.06 | 2.08 | 1.81 | 0.07 | 1.52 | 1.29 |
| 3.35 | 1.06 | 0.83 | 0.68 | 0.56 | 1.99 | 2.41 | 2.13 | 0.25 | 1.63 | 1.34 |
| 3.45 | 0.94 | 0.89 | 0.67 | 0.68 | 2.11 | 3.55 | 2.28 | 0.47 | 2.48 | 1.97 |
| 3.55 | 0.86 | 0.97 | 0.68 | 0.81 | 1.44 | 3.69 | 2.22 | 0.33 | 2.35 | 2.19 |
| 3.65 | 0.84 | 1.07 | 0.77 | 0.87 | 1.04 | 3.86 | 1.77 | 0.68 | 3.03 | 2.26 |
| 3.75 | 0.83 | 1.16 | 0.78 | 0.96 | 0.90 | 3.86 | 1.39 | 0.80 | 3.65 | 2.14 |
| 3.85 | 0.84 | 1.19 | 0.92 | 1.04 | 0.83 | 2.85 | 1.15 | 0.80 | 3.88 | 1.47 |
| 3.95 | 0.81 | 1.26 | 1.00 | 1.13 | 0.89 | 2.74 | 0.95 | 1.44 | 3.38 | 1.11 |
| 4.05 | 0.83 | 1.30 | 1.02 | 1.27 | 0.82 | 2.08 | 0.88 | 1.49 | 3.07 | 0.87 |
| 4.15 | 0.82 | 1.37 | 1.26 | 1.30 | 0.79 | 1.45 | 0.83 | 1.18 | 2.15 | 0.70 |
| 4.25 | 0.84 | 1.35 | 1.29 | 1.31 | 0.86 | 1.18 | 0.87 | 1.48 | 1.80 | 0.76 |
| 4.35 | 0.87 | 1.38 | 1.38 | 1.37 | 0.90 | 0.97 | 0.92 | 1.41 | 1.44 | 0.75 |
| 4.45 | 0.89 | 1.29 | 1.48 | 1.40 | 0.97 | 0.92 | 0.95 | 1.53 | 1.02 | 0.82 |
| 4.55 | 0.94 | 1.22 | 1.60 | 1.37 | 0.93 | 0.85 | 0.99 | 1.19 | 1.11 | 0.78 |
| 4.65 | 0.97 | 1.17 | 1.64 | 1.31 | 1.01 | 0.77 | 1.05 | 1.27 | 0.74 | 0.78 |
| 4.75 | 1.01 | 1.15 | 1.62 | 1.27 | 0.99 | 0.81 | 1.09 | 0.87 | 0.91 | 0.99 |
| 4.85 | 1.05 | 1.12 | 1.69 | 1.16 | 1.13 | 0.79 | 1.08 | 1.64 | 0.75 | 0.98 |
| 4.95 | 1.10 | 1.03 | 1.58 | 1.08 | 0.91 | 0.86 | 1.11 | 1.01 | 0.70 | 1.11 |
| 5.05 | 1.14 | 1.01 | 1.52 | 1.06 | 1.05 | 0.87 | 1.15 | 1.38 | 0.83 | 1.07 |
| 5.15 | 1.14 | 1.03 | 1.38 | 0.99 | 1.03 | 0.98 | 1.06 | 1.14 | 0.84 | 1.10 |
| 5.25 | 1.16 | 1.00 | 1.29 | 0.96 | 1.03 | 0.98 | 1.11 | 1.32 | 0.81 | 0.98 |
| 5.35 | 1.15 | 0.99 | 1.17 | 0.95 | 1.08 | 0.89 | 1.06 | 1.08 | 0.86 | 1.07 |
| 5.45 | 1.16 | 0.99 | 1.04 | 0.93 | 1.04 | 1.11 | 1.16 | 1.44 | 0.96 | 1.15 |
| 5.55 | 1.13 | 0.99 | 1.02 | 0.93 | 1.03 | 1.06 | 1.16 | 1.68 | 0.95 | 1.05 |
| 5.65 | 1.11 | 0.98 | 0.93 | 0.95 | 1.08 | 1.12 | 1.15 | 1.49 | 1.00 | 1.07 |
| 5.75 | 1.10 | 0.98 | 0.93 | 0.97 | 0.95 | 1.16 | 1.10 | 1.29 | 1.01 | 1.06 |
| 5.85 | 1.07 | 1.01 | 0.91 | 0.99 | 1.08 | 1.13 | 1.17 | 1.76 | 0.99 | 1.09 |
| 5.95 | 1.03 | 1.05 | 0.90 | 0.99 | 1.07 | 1.15 | 1.15 | 1.80 | 1.07 | 1.07 |

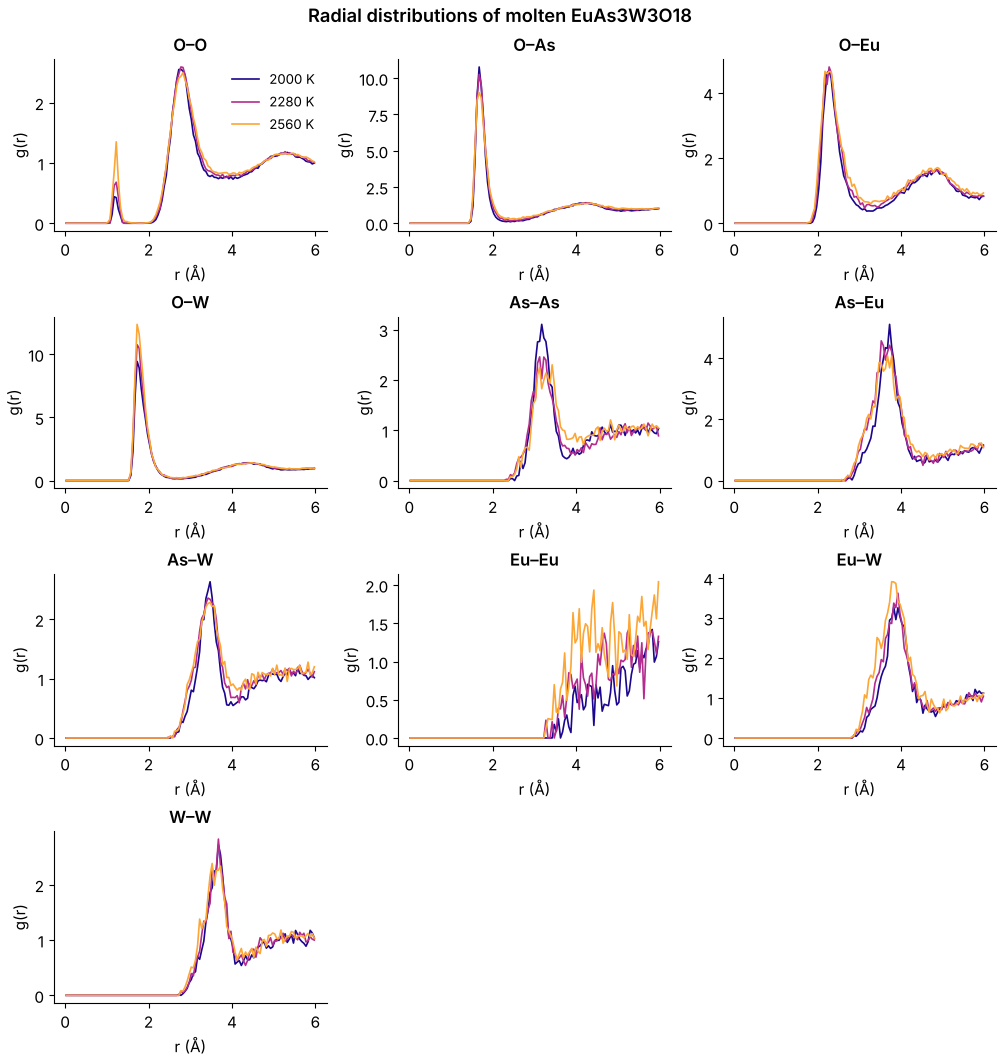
The radial distribution of each pair of elements in molten EuAs3W3O18, at 2000, 2280 and 2560 K.

The number of neighbours is the integral of 4πr²ρ g(r) out to the minimum after the first peak, on the finer steps. A peak under 0.8 doesn't count, and a pair is left out unless g(r), smoothed, then falls to under 1 and under 0.6 of the peak within the range gathered.

| T (K) | Pair | Peak (Å) | Height | Minimum (Å) | Of the second round the first | Of the first round the second |
| --- | --- | --- | --- | --- | --- | --- |
| 2000 | O–O | 2.78 | 2.6 | 4.05 | 9.47 | 9.47 |
| 2280 | O–O | 2.78 | 2.6 | 3.90 | 7.88 | 7.88 |
| 2560 | O–O | 1.23 | 1.4 | 1.85 | 0.10 | 0.10 |
| 2000 | O–As | 1.68 | 10.8 | 2.45 | 0.62 | 3.69 |
| 2280 | O–As | 1.68 | 10.3 | 2.50 | 0.59 | 3.51 |
| 2560 | O–As | 1.68 | 9.0 | 2.55 | 0.53 | 3.18 |
| 2000 | O–Eu | 2.27 | 4.7 | 3.30 | 0.35 | 6.33 |
| 2280 | O–Eu | 2.27 | 4.8 | 3.45 | 0.36 | 6.54 |
| 2560 | O–Eu | 2.18 | 4.7 | 3.25 | 0.33 | 5.99 |
| 2000 | O–W | 1.73 | 9.4 | 2.75 | 0.79 | 4.76 |
| 2280 | O–W | 1.73 | 10.8 | 2.80 | 0.77 | 4.64 |
| 2560 | O–W | 1.73 | 12.4 | 2.75 | 0.75 | 4.53 |
| 2000 | As–As | 3.18 | 3.1 | 3.80 | 1.31 | 1.31 |
| 2280 | As–As | 3.12 | 2.5 | 4.00 | 1.21 | 1.21 |
| 2560 | As–As | 3.43 | 2.3 | 4.20 | 1.31 | 1.31 |
| 2000 | As–Eu | 3.73 | 5.1 | 4.55 | 1.11 | 3.32 |
| 2280 | As–Eu | 3.53 | 4.6 | 4.80 | 1.15 | 3.44 |
| 2560 | As–Eu | 3.68 | 4.1 | 4.75 | 1.01 | 3.04 |
| 2000 | As–W | 3.48 | 2.6 | 4.00 | 1.35 | 1.35 |
| 2280 | As–W | 3.43 | 2.4 | 4.10 | 1.38 | 1.38 |
| 2560 | As–W | 3.48 | 2.3 | 4.15 | 1.34 | 1.34 |
| 2000 | Eu–W | 3.83 | 3.3 | 4.85 | 3.11 | 1.04 |
| 2280 | Eu–W | 3.93 | 3.6 | 4.80 | 2.85 | 0.95 |
| 2560 | Eu–W | 3.78 | 3.9 | 4.90 | 3.18 | 1.06 |
| 2000 | W–W | 3.68 | 2.7 | 4.20 | 1.54 | 1.54 |
| 2280 | W–W | 3.68 | 2.8 | 4.35 | 1.49 | 1.49 |
| 2560 | W–W | 3.53 | 2.4 | 4.20 | 1.26 | 1.26 |

The same integral, out to about a covalent bond's length, shows bonds between elements that were given negative nominal charges, which those charges don't allow for. The crystal's are counted for as many atoms. All runs began from one melt, so any beyond the crystal's may have formed while that was made.

| T (K) | Pair | Within (Å) | Bonds in the box |
| --- | --- | --- | --- |
| crystal at rest | O–O | 1.70 | 0.0 |
| 2000 | O–O | 1.70 | 5.0 |
| 2280 | O–O | 1.70 | 7.0 |
| 2560 | O–O | 1.70 | 10.9 |

## Diffusion

The mean squared displacement of O, in Å²:

| Time (ps) | 2000 K | 2280 K | 2560 K |
| --- | --- | --- | --- |
| 0.1 | 0.63 | 0.82 | 1.06 |
| 0.2 | 1.19 | 1.72 | 2.36 |
| 0.3 | 1.69 | 2.62 | 3.76 |
| 0.4 | 2.14 | 3.53 | 5.21 |
| 0.7 | 3.23 | 6.06 | 9.43 |
| 1.2 | 4.57 | 9.67 | 15.72 |
| 1.9 | 5.98 | 14.12 | 23.75 |
| 3.1 | 8.18 | 21.33 | 36.61 |
| 5.0 | 11.39 | 31.94 | 55.63 |
| 7.5 | 15.88 | 45.03 | 79.88 |
| 10.0 | 19.91 | 59.20 | 105.24 |
| 12.5 | 24.23 | 73.06 | 129.37 |
| 15.0 | 28.08 | 88.09 | 155.71 |
| 17.5 | 32.10 | 103.86 | 180.26 |
| 20.0 | 34.98 | 120.51 | 205.37 |

The mean squared displacement of As, in Å²:

| Time (ps) | 2000 K | 2280 K | 2560 K |
| --- | --- | --- | --- |
| 0.1 | 0.25 | 0.33 | 0.44 |
| 0.2 | 0.55 | 0.83 | 1.18 |
| 0.3 | 0.82 | 1.37 | 2.03 |
| 0.4 | 1.07 | 1.90 | 2.93 |
| 0.7 | 1.67 | 3.39 | 5.63 |
| 1.2 | 2.43 | 5.54 | 9.92 |
| 1.9 | 3.23 | 8.26 | 15.62 |
| 3.1 | 4.74 | 12.38 | 25.39 |
| 5.0 | 7.01 | 18.54 | 40.94 |
| 7.5 | 10.19 | 25.18 | 63.24 |
| 10.0 | 13.07 | 31.55 | 86.00 |
| 12.5 | 16.34 | 39.09 | 105.95 |
| 15.0 | 19.76 | 45.68 | 126.88 |
| 17.5 | 22.89 | 52.63 | 143.81 |
| 20.0 | 25.35 | 58.30 | 162.17 |

The mean squared displacement of Eu, in Å²:

| Time (ps) | 2000 K | 2280 K | 2560 K |
| --- | --- | --- | --- |
| 0.1 | 0.21 | 0.26 | 0.30 |
| 0.2 | 0.49 | 0.62 | 0.77 |
| 0.3 | 0.72 | 0.97 | 1.25 |
| 0.4 | 0.92 | 1.30 | 1.76 |
| 0.7 | 1.38 | 2.21 | 3.24 |
| 1.2 | 1.94 | 3.44 | 5.57 |
| 1.9 | 2.54 | 4.84 | 8.66 |
| 3.1 | 3.50 | 7.41 | 13.54 |
| 5.0 | 4.80 | 11.02 | 20.30 |
| 7.5 | 6.57 | 15.54 | 30.46 |
| 10.0 | 8.35 | 19.31 | 39.40 |
| 12.5 | 10.26 | 23.71 | 48.11 |
| 15.0 | 11.93 | 27.89 | 56.68 |
| 17.5 | 13.71 | 32.05 | 67.44 |
| 20.0 | 15.02 | 35.01 | 78.04 |

The mean squared displacement of W, in Å²:

| Time (ps) | 2000 K | 2280 K | 2560 K |
| --- | --- | --- | --- |
| 0.1 | 0.16 | 0.19 | 0.22 |
| 0.2 | 0.43 | 0.54 | 0.66 |
| 0.3 | 0.71 | 0.95 | 1.21 |
| 0.4 | 0.98 | 1.38 | 1.80 |
| 0.7 | 1.65 | 2.62 | 3.65 |
| 1.2 | 2.44 | 4.43 | 6.69 |
| 1.9 | 3.28 | 6.73 | 10.75 |
| 3.1 | 4.65 | 10.71 | 17.64 |
| 5.0 | 6.94 | 16.61 | 28.58 |
| 7.5 | 10.24 | 23.70 | 43.50 |
| 10.0 | 13.29 | 30.53 | 58.50 |
| 12.5 | 16.68 | 37.28 | 71.46 |
| 15.0 | 19.63 | 44.07 | 82.43 |
| 17.5 | 22.79 | 50.13 | 91.86 |
| 20.0 | 25.17 | 54.60 | 105.30 |

D is a sixth of the slope between a tenth and four tenths of the run, with an error from resampling the atoms. The table has it in 10⁻⁵ cm²/s, which is a tenth of an Å²/ps.

| Element | 2000 K | 2280 K | 2560 K |
| --- | --- | --- | --- |
| O | 2.65 ± 0.16 | 9.82 ± 1.47 | 16.68 ± 1.77 |
| As | 2.07 ± 0.33 | 4.48 ± 0.58 | 13.47 ± 1.47 |
| Eu | 1.16 ± 0.24 | 2.70 ± 0.60 | 6.30 ± 1.17 |
| W | 2.05 ± 0.21 | 4.30 ± 0.50 | 8.35 ± 0.95 |

No ionic conductivity is given for a run that isn't fluid, or in which 3% of the anions or more are bonded to one another.

## Viscosity

The viscosity is V/kT times the integral of a shear stress's correlation with itself. Five independent shear stresses were followed, each in two halves of the run, and the error is the standard error of those ten. The table has the integral in mPa s against its upper limit.

| Limit (ps) | 2000 K | 2280 K | 2560 K |
| --- | --- | --- | --- |
| 0.2 | 1.17 ± 0.06 | 0.86 ± 0.03 | 0.53 ± 0.04 |
| 0.4 | 1.42 ± 0.10 | 0.97 ± 0.07 | 0.58 ± 0.06 |
| 0.6 | 1.60 ± 0.17 | 1.09 ± 0.09 | 0.62 ± 0.08 |
| 0.8 | 1.73 ± 0.22 | 1.12 ± 0.10 | 0.63 ± 0.08 |
| 1.0 | 1.92 ± 0.29 | 1.16 ± 0.11 | 0.68 ± 0.09 |
| 1.2 | 2.06 ± 0.29 | 1.23 ± 0.13 | 0.71 ± 0.08 |
| 1.4 | 2.18 ± 0.34 | 1.28 ± 0.11 | 0.70 ± 0.09 |
| 1.6 | 2.28 ± 0.35 | 1.31 ± 0.10 | 0.69 ± 0.10 |
| 1.8 | 2.24 ± 0.41 | 1.33 ± 0.11 | 0.69 ± 0.11 |
| 2.0 | 2.27 ± 0.46 | 1.38 ± 0.13 | 0.75 ± 0.13 |
| 2.2 | 2.28 ± 0.49 | 1.41 ± 0.15 | 0.74 ± 0.14 |
| 2.4 | 2.38 ± 0.53 | 1.40 ± 0.20 | 0.78 ± 0.13 |
| 2.6 | 2.49 ± 0.54 | 1.39 ± 0.22 | 0.75 ± 0.14 |
| 2.8 | 2.47 ± 0.53 | 1.47 ± 0.21 | 0.75 ± 0.15 |
| 3.0 | 2.36 ± 0.56 | 1.50 ± 0.20 | 0.79 ± 0.16 |
| 3.2 | 2.29 ± 0.54 | 1.50 ± 0.19 | 0.81 ± 0.17 |
| 3.4 | 2.31 ± 0.55 | 1.60 ± 0.18 | 0.78 ± 0.17 |
| 3.6 | 2.30 ± 0.56 | 1.58 ± 0.21 | 0.78 ± 0.18 |
| 3.8 | 2.28 ± 0.55 | 1.57 ± 0.22 | 0.79 ± 0.18 |
| 4.0 | 2.26 ± 0.55 | 1.59 ± 0.23 | 0.83 ± 0.18 |

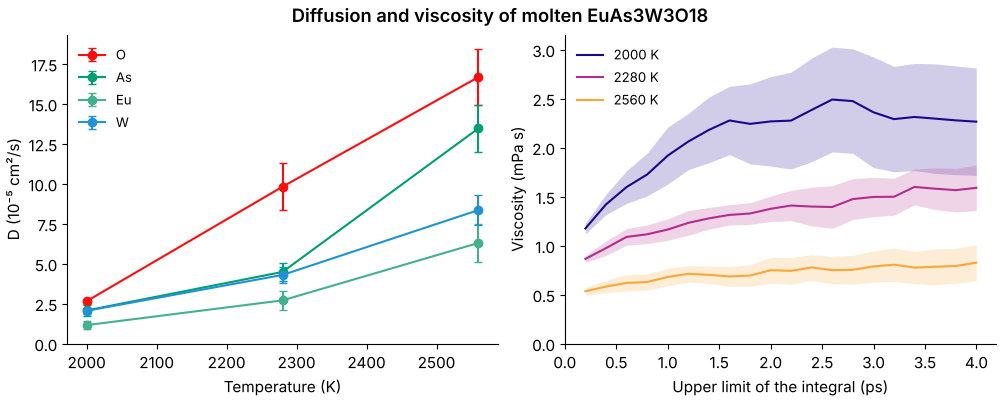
Each element's diffusion coefficient in molten EuAs3W3O18 against temperature (left), and the Green–Kubo integral of its shear stress with its standard error (right). Its noise grows with the limit, so a viscosity is read from the first stretch that rises by under 15%, if there is one, and leaves out any later drift.

Noise grows with the limit, so the value taken is the mean over the first stretch, from 0.6, 1, 1.4 or 2 ps to twice that, in which the integral rises by under 15%. Half that stretch's change is added to its error in quadrature. Failing such a stretch the last is used, and gives only a lower limit if the rise is larger than the error. At 2000 K it is 2.32 ± 0.48 mPa s, from 1.4 to 2.8 ps. At 2280 K it is 1.15 ± 0.13 mPa s, from 0.6 to 1.2 ps. At 2560 K it is 0.66 ± 0.10 mPa s, from 0.6 to 1.2 ps.
